# Phonon polaritons: Cs3ReS3F, polymorph S3

The nominal charges in Cs3ReS3F are Cs +1, Re +4, S -2 and F -1.

The modes are from r²SCAN+rVV10, and the response to a field from r²SCAN, in our DFT code.

Light and a polar vibration of the same frequency mix into a phonon polariton. Its wave vector is k = 2πν√ε(ν), where ε(ν) is ε∞ plus each mode's S/(ν₀² − ν²). The strengths S follow from the Born charges and the modes, and are printed in the log of the infrared spectrum.

With ε∞ of 3.811, 3.928 and 3.899 along x, y and z, and without damping, these give the following. A dash marks a negative permittivity, at which no wave travels. Only the diagonal is used, which is approximate in a crystal of this low symmetry.

| cm⁻¹ | ε xx | ε yy | ε zz | k/2π along x, y, z's fields (cm⁻¹) |
| --- | --- | --- | --- | --- |
| 5.4 | 8.88 | 7.74 | 8.19 | 16 15 15 |
| 10.4 | 9.08 | 7.81 | 8.25 | 31 29 30 |
| 15.4 | 9.55 | 7.92 | 8.36 | 48 43 45 |
| 20.4 | 11.15 | 8.09 | 8.55 | 68 58 60 |
| 25.4 | 3.94 | 8.34 | 8.63 | 50 73 75 |
| 30.4 | 8.37 | 8.73 | 9.04 | 88 90 91 |
| 35.4 | 9.90 | 9.33 | 9.60 | 111 108 110 |
| 40.4 | 17.48 | 10.25 | 11.29 | 169 129 136 |
| 45.4 | 15.83 | 12.50 | 21.47 | 181 161 210 |
| 50.4 | -2.80 | 22.94 | 10.93 | – 241 167 |
| 55.4 | 12.97 | -6.99 | 17.59 | 199 – 232 |
| 60.4 | 4.94 | 6.22 | 5.23 | 134 151 138 |
| 65.4 | 28.93 | -6.24 | 27.62 | 352 – 344 |
| 70.4 | 6.94 | -61.55 | 17.29 | 185 – 293 |
| 75.4 | -7.41 | -3.24 | 14.58 | – – 288 |
| 80.4 | -0.02 | 3.31 | -14.98 | – 146 – |
| 85.4 | 0.62 | -2.31 | -2.63 | 67 – – |
| 90.4 | 2.36 | 4.85 | 0.79 | 139 199 81 |
| 95.4 | 3.49 | 5.12 | 2.47 | 178 216 150 |
| 100.4 | 1.34 | 6.00 | 1.54 | 116 246 125 |
| 105.4 | 3.96 | 7.18 | 3.71 | 210 282 203 |
| 110.4 | 4.10 | 9.54 | 3.64 | 224 341 211 |
| 115.4 | 4.82 | 18.07 | 4.47 | 253 491 244 |
| 120.4 | 5.39 | -13.60 | 4.99 | 280 – 269 |
| 125.4 | 6.07 | -0.92 | 5.52 | 309 – 295 |
| 130.4 | 7.05 | 1.51 | 6.14 | 346 160 323 |
| 135.4 | 8.84 | 2.64 | 7.05 | 402 220 359 |
| 140.4 | 13.21 | 3.39 | 8.21 | 510 259 402 |
| 145.4 | 1240.99 | 2.64 | 271.65 | 5122 236 2396 |
| 150.4 | -8.22 | 4.12 | -19.38 | – 305 – |
| 155.4 | -0.21 | 4.61 | 8.15 | – 334 444 |
| 160.4 | 2.24 | 5.94 | 15.97 | 240 391 641 |
| 165.4 | -13.60 | 5.67 | -153.57 | – 394 – |
| 170.4 | 1.64 | 6.80 | -6.94 | 218 444 – |
| 175.4 | 2.24 | 7.08 | -2.41 | 262 467 – |
| 180.4 | 3.09 | 10.43 | 0.24 | 317 583 88 |
| 185.4 | 3.11 | 25.89 | 0.41 | 327 943 119 |
| 190.4 | 6.29 | -295.01 | 2.90 | 478 – 324 |
| 195.4 | 3.12 | -6.76 | 1.44 | 345 – 234 |
| 200.4 | 3.75 | -1.75 | 1.96 | 388 – 281 |
| 205.4 | 4.39 | 0.02 | 2.32 | 430 32 313 |
| 210.4 | 5.64 | 0.95 | 2.64 | 500 205 342 |
| 215.4 | 14.10 | 1.52 | 3.39 | 809 266 397 |
| 220.4 | -1.56 | 1.91 | 2.49 | – 305 348 |
| 225.4 | 1.38 | 2.20 | 2.82 | 265 335 379 |
| 230.4 | 2.19 | 2.43 | 2.99 | 341 359 398 |
| 235.4 | 2.59 | 2.60 | 3.11 | 379 380 415 |
| 240.4 | 2.84 | 2.75 | 3.22 | 405 399 431 |
| 245.4 | 3.01 | 2.87 | 3.31 | 426 416 446 |
| 250.4 | 3.15 | 2.98 | 3.39 | 444 432 461 |
| 255.4 | 3.26 | 3.07 | 3.46 | 461 447 475 |
| 260.4 | 3.35 | 3.15 | 3.54 | 477 462 490 |
| 265.4 | 3.43 | 3.22 | 3.57 | 492 476 501 |
| 270.4 | 3.50 | 3.28 | 3.63 | 506 490 515 |
| 275.4 | 3.56 | 3.34 | 3.69 | 520 503 529 |
| 280.4 | 3.62 | 3.39 | 3.74 | 534 516 542 |
| 285.4 | 3.68 | 3.44 | 3.79 | 547 529 555 |
| 290.4 | 3.73 | 3.48 | 3.83 | 561 542 569 |
| 295.4 | 3.77 | 3.52 | 3.88 | 574 554 582 |
| 300.4 | 3.82 | 3.56 | 3.92 | 587 567 595 |
| 305.4 | 3.87 | 3.60 | 3.97 | 600 579 608 |
| 310.4 | 3.91 | 3.64 | 4.01 | 614 592 621 |
| 315.4 | 3.95 | 3.67 | 4.05 | 627 604 635 |
| 320.4 | 4.00 | 3.70 | 4.10 | 641 617 648 |
| 325.4 | 4.04 | 3.73 | 4.14 | 654 629 662 |
| 330.4 | 4.09 | 3.77 | 4.19 | 668 641 676 |
| 335.4 | 4.14 | 3.80 | 4.23 | 682 654 690 |
| 340.4 | 4.18 | 3.83 | 4.28 | 696 666 704 |
| 345.4 | 4.24 | 3.86 | 4.33 | 711 679 719 |
| 350.4 | 4.29 | 3.89 | 4.39 | 726 691 734 |
| 355.4 | 4.35 | 3.93 | 4.45 | 741 704 749 |
| 360.4 | 4.41 | 3.96 | 4.51 | 757 717 766 |
| 365.4 | 4.49 | 4.00 | 4.58 | 774 731 782 |
| 370.4 | 4.56 | 4.04 | 4.66 | 791 745 800 |
| 375.4 | 4.65 | 4.08 | 4.75 | 810 759 818 |
| 380.4 | 4.76 | 4.13 | 4.85 | 830 773 838 |
| 385.4 | 4.88 | 4.18 | 4.97 | 851 788 859 |
| 390.4 | 5.02 | 4.25 | 5.10 | 875 804 882 |
| 395.4 | 5.19 | 4.32 | 5.27 | 901 821 908 |
| 400.4 | 5.41 | 4.40 | 5.47 | 931 840 937 |
| 405.4 | 5.69 | 4.51 | 5.73 | 967 861 971 |
| 410.4 | 6.07 | 4.64 | 6.08 | 1011 884 1012 |
| 415.4 | 6.63 | 4.82 | 6.56 | 1069 912 1064 |
| 420.4 | 7.50 | 5.08 | 7.29 | 1151 948 1135 |
| 425.4 | 9.12 | 5.52 | 8.54 | 1284 999 1243 |
| 430.4 | 13.26 | 6.42 | 11.37 | 1567 1091 1451 |
| 435.4 | 63.75 | 6.79 | 37.38 | 3476 1135 2662 |
| 440.4 | -0.74 | 11.72 | 14.58 | – 1508 1682 |
| 445.4 | -12.02 | -20.57 | -24.73 | – – – |
| 450.4 | -2.43 | -1.19 | -5.02 | – – – |
| 455.4 | 0.03 | 0.99 | -1.58 | 84 452 – |
| 460.4 | 0.28 | 1.83 | -0.10 | 243 623 – |
| 465.4 | 1.06 | 2.29 | 0.74 | 479 704 400 |
| 470.4 | 1.51 | 2.57 | 1.28 | 578 754 531 |
| 475.4 | 1.83 | 2.76 | 1.65 | 642 790 611 |
| 480.4 | 2.06 | 2.90 | 1.93 | 690 819 668 |
| 485.4 | 2.24 | 3.01 | 2.15 | 727 842 712 |
| 490.4 | 2.39 | 3.10 | 2.32 | 758 863 747 |
| 495.4 | 2.51 | 3.17 | 2.46 | 785 882 777 |
| 500.4 | 2.62 | 3.23 | 2.58 | 809 899 804 |
| 505.4 | 2.70 | 3.27 | 2.68 | 831 915 827 |
| 510.4 | 2.78 | 3.32 | 2.76 | 850 930 848 |
| 515.4 | 2.84 | 3.35 | 2.84 | 869 944 868 |
| 520.4 | 2.90 | 3.39 | 2.90 | 886 958 886 |
| 525.4 | 2.95 | 3.41 | 2.96 | 902 971 904 |
| 530.4 | 3.00 | 3.44 | 3.01 | 918 984 920 |
| 535.4 | 3.04 | 3.46 | 3.06 | 933 996 936 |
| 540.4 | 3.07 | 3.48 | 3.10 | 947 1009 951 |
| 545.4 | 3.11 | 3.50 | 3.13 | 961 1021 966 |
| 550.4 | 3.14 | 3.52 | 3.17 | 975 1033 980 |
| 555.4 | 3.17 | 3.54 | 3.20 | 988 1044 993 |
| 560.4 | 3.19 | 3.55 | 3.23 | 1001 1056 1007 |
| 565.4 | 3.22 | 3.56 | 3.26 | 1014 1067 1020 |
| 570.4 | 3.24 | 3.58 | 3.28 | 1027 1079 1033 |
| 575.4 | 3.26 | 3.59 | 3.30 | 1039 1090 1046 |

Where some of the whole tensor's principal values are negative and others positive the crystal is hyperbolic, and guides light on cones. These are the ranges over which the number of negative values stays the same, leaving out those narrower than 3 cm⁻¹:

| From (cm⁻¹) | To (cm⁻¹) | Signs |
| --- | --- | --- |
| 53 | 57 | one principal value negative |
| 58 | 62 | one principal value negative |
| 67 | 70 | one principal value negative |
| 86 | 90 | one principal value negative |
| 118 | 127 | one principal value negative |
| 146 | 150 | one principal value negative |
| 150 | 160 | one principal value negative |
| 165 | 171 | one principal value negative |
| 173 | 181 | one principal value negative |
| 193 | 205 | one principal value negative |
| 217 | 222 | one principal value negative |
| 436 | 443 | one principal value negative |
| 444 | 452 | all three negative |
| 454 | 457 | one principal value negative |
| 458 | 462 | one principal value negative |

A flat face binds a surface polariton near where ε rises through −1, and a small sphere resonates where it rises through −2. Taking each axis as if it were isotropic, and leaving out crossings that lie within 1 cm⁻¹ of a mode with strength along that axis:

| Axis | ε = −1 (cm⁻¹) | ε = −2 (cm⁻¹) |
| --- | --- | --- |
| x | 51, 59, 69, 77, 80, 84, 154, 167, 221, 440, 453 | 50, 59, 69, 77, 80, 83, 153, 166, 220, 440, 451 |
| y | 57, 66, 72, 76, 125, 202, 451 | 56, 66, 71, 76, 124, 200, 450 |
| z | 59, 69, 87, 147, 178, 438, 457 | 59, 68, 86, 176, 438, 454 |

With a break of under 0.5 cm⁻¹ taken as none, the widest band in which ε is under −1 is 443.5–453.1 cm⁻¹ along x, 190.2–202.1 cm⁻¹ along y and 443.5–457.0 cm⁻¹ along z. Such a band can end within 1 cm⁻¹ of a mode, and so at a crossing that the table leaves out.

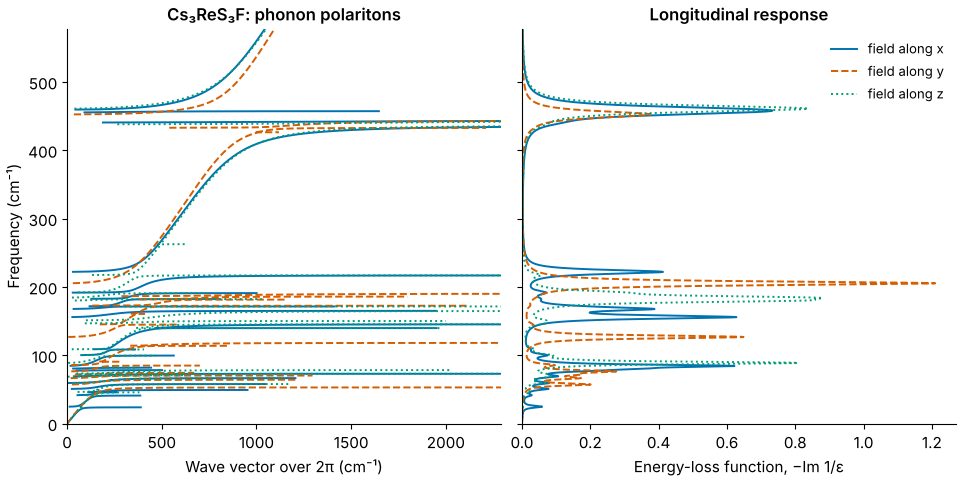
Left: the dispersion of light in polymorph S3 of Cs3ReS3F, without damping, for a field along each Cartesian axis. No wave travels where a curve is missing. Right: the energy-loss function with the assumed widths, which peaks at the longitudinal frequencies.

The widest ranges over which it is hyperbolic without a break, on a grid with steps of 0.10 cm⁻¹, are 73–90, 190–205 and 146–160 cm⁻¹.
